# Phonon polaritons: NaTi3Al3Br4Cl18, polymorph F1

The nominal charges in NaTi3Al3Br4Cl18 are Na +1, Ti +4, Al +3, Br -1 and Cl -1.

## Ordering F1-1070 (P1)

It stands for 47% of the polymorph at 300 K. Its modes are its own, so what follows isn't averaged with other orderings.

The modes are from r²SCAN+rVV10, and the response to a field from r²SCAN, in our DFT code.

Light and a polar vibration of the same frequency mix into a phonon polariton. Its wave vector is k = 2πν√ε(ν), where ε(ν) is ε∞ plus each mode's S/(ν₀² − ν²). The strengths S follow from the Born charges and the modes, and are printed in the log of the infrared spectrum.

With ε∞ of 2.715, 2.707 and 2.750 along x, y and z, and without damping, these give the following. A dash marks a negative permittivity, at which no wave travels. Only the diagonal is used, which is approximate in a crystal of this low symmetry.

| cm⁻¹ | ε xx | ε yy | ε zz | k/2π along x, y, z's fields (cm⁻¹) |
| --- | --- | --- | --- | --- |
| 10.4 | 3.68 | 3.65 | 3.84 | 20 20 20 |
| 20.4 | 3.84 | 4.02 | 3.99 | 40 41 41 |
| 30.4 | 3.58 | -3.69 | 1.41 | 57 – 36 |
| 40.4 | 3.69 | 4.18 | 6.99 | 78 83 107 |
| 50.4 | 3.47 | 3.07 | 1.33 | 94 88 58 |
| 60.4 | 3.81 | 3.91 | 5.51 | 118 119 142 |
| 70.4 | 3.77 | 3.28 | 3.58 | 137 127 133 |
| 80.4 | 4.01 | 3.76 | 4.05 | 161 156 162 |
| 90.4 | 3.95 | 3.32 | 3.54 | 180 165 170 |
| 100.4 | 3.54 | 3.47 | 4.09 | 189 187 203 |
| 110.4 | 4.54 | 3.69 | 6.15 | 235 212 274 |
| 120.4 | 2.32 | 3.70 | 3.00 | 184 231 208 |
| 130.4 | 4.55 | 4.16 | 4.14 | 278 266 265 |
| 140.4 | 3.74 | 3.34 | 3.79 | 271 256 273 |
| 150.4 | 3.13 | 3.69 | 4.38 | 266 289 315 |
| 160.4 | 4.26 | 3.78 | 5.08 | 331 312 361 |
| 170.4 | 13.84 | 21.14 | 46.08 | 634 783 1157 |
| 180.4 | 5.08 | 3.88 | 2.74 | 407 355 299 |
| 190.4 | -37.60 | 1.87 | 4.38 | – 260 399 |
| 200.4 | 0.59 | 2.48 | 0.52 | 154 316 144 |
| 210.4 | 2.15 | 2.73 | 2.44 | 308 347 328 |
| 220.4 | 2.59 | 2.88 | 2.83 | 355 374 371 |
| 230.4 | 2.82 | 2.98 | 3.02 | 387 398 400 |
| 240.4 | 2.98 | 3.06 | 3.15 | 415 420 427 |
| 250.4 | 3.12 | 3.13 | 3.26 | 442 443 452 |
| 260.4 | 3.25 | 3.20 | 3.37 | 469 466 478 |
| 270.4 | 3.39 | 3.28 | 3.49 | 498 489 505 |
| 280.4 | 3.60 | 3.40 | 3.65 | 532 517 536 |
| 290.4 | 3.78 | 2.99 | 2.15 | 565 503 426 |
| 300.4 | 4.63 | 3.53 | 4.06 | 647 564 605 |
| 310.4 | 1.91 | 2.95 | 3.60 | 429 533 589 |
| 320.4 | 1.88 | 3.10 | 2.85 | 439 564 541 |
| 330.4 | 2.97 | 3.29 | 4.20 | 569 599 678 |
| 340.4 | 3.03 | 3.68 | 2.28 | 592 653 514 |
| 350.4 | 3.99 | 4.48 | 3.84 | 700 742 687 |
| 360.4 | -17.93 | -22.13 | -7.14 | – – – |
| 370.4 | 2.23 | 1.96 | 3.68 | 553 519 710 |
| 380.4 | 3.17 | 2.78 | 5.39 | 677 634 883 |
| 390.4 | 2.12 | 3.94 | 20.20 | 569 775 1755 |
| 400.4 | 3.73 | 3.25 | 4.66 | 773 722 864 |
| 410.4 | 4.18 | 3.55 | 2.18 | 839 773 606 |
| 420.4 | 1.69 | 3.34 | 2.49 | 546 768 664 |
| 430.4 | 3.06 | 3.91 | 3.45 | 753 851 800 |
| 440.4 | 13.49 | 4.00 | 50.96 | 1617 880 3144 |
| 450.4 | 3.95 | 4.63 | 2.21 | 895 969 670 |
| 460.4 | 15.54 | -0.48 | 1.20 | 1815 – 503 |
| 470.4 | 2.88 | 3.94 | 3.57 | 798 934 889 |
| 480.4 | 4.88 | 3.62 | 3.35 | 1061 915 879 |
| 490.4 | 2.91 | -5.13 | 1.26 | 836 – 551 |
| 500.4 | 3.66 | 7.91 | 4.13 | 957 1408 1017 |
| 510.4 | 0.13 | 5.22 | 1.70 | 182 1166 665 |
| 520.4 | 1.73 | -2.18 | 9.55 | 684 – 1608 |
| 530.4 | 1.43 | -0.08 | 1.10 | 634 – 556 |
| 540.4 | 1.92 | 1.25 | 2.16 | 749 603 795 |
| 550.4 | 2.17 | 1.73 | 2.65 | 811 725 895 |
| 560.4 | 2.42 | 2.26 | 3.49 | 872 842 1047 |
| 570.4 | 2.86 | 1.59 | 3.50 | 964 718 1067 |
| 580.4 | 3.13 | 2.37 | -1.44 | 1027 893 – |
| 590.4 | -3.69 | -0.81 | 0.28 | – – 313 |
| 600.4 | 1.21 | 1.55 | 1.44 | 660 748 720 |
| 610.4 | 1.69 | 1.83 | 1.73 | 795 827 803 |
| 620.4 | 1.90 | 1.97 | 1.90 | 855 871 854 |
| 630.4 | 2.02 | 2.06 | 2.01 | 896 905 893 |
| 640.4 | 2.10 | 2.13 | 2.09 | 928 934 925 |
| 650.4 | 2.16 | 2.18 | 2.15 | 956 960 954 |
| 660.4 | 2.21 | 2.22 | 2.20 | 982 984 980 |
| 670.4 | 2.25 | 2.26 | 2.24 | 1006 1007 1004 |
| 680.4 | 2.28 | 2.29 | 2.28 | 1028 1029 1027 |
| 690.4 | 2.31 | 2.31 | 2.31 | 1050 1050 1050 |
| 700.4 | 2.34 | 2.34 | 2.34 | 1071 1071 1071 |
| 710.4 | 2.36 | 2.36 | 2.36 | 1091 1091 1092 |
| 720.4 | 2.38 | 2.38 | 2.38 | 1111 1111 1112 |
| 730.4 | 2.40 | 2.40 | 2.40 | 1131 1130 1132 |
| 740.4 | 2.41 | 2.41 | 2.42 | 1150 1150 1152 |

Where some of the whole tensor's principal values are negative and others positive the crystal is hyperbolic, and guides light on cones. These are the ranges over which the number of negative values stays the same, leaving out those narrower than 3 cm⁻¹:

| From (cm⁻¹) | To (cm⁻¹) | Signs |
| --- | --- | --- |
| 171 | 175 | one principal value negative |
| 192 | 195 | one principal value negative |
| 314 | 318 | one principal value negative |
| 360 | 363 | one principal value negative |
| 364 | 371 | one principal value negative |
| 391 | 396 | one principal value negative |
| 441 | 444 | one principal value negative |
| 507 | 512 | one principal value negative |
| 516 | 521 | one principal value negative |
| 525 | 528 | one principal value negative |
| 579 | 584 | one principal value negative |
| 589 | 597 | one principal value negative |

A flat face binds a surface polariton near where ε rises through −1, and a small sphere resonates where it rises through −2. Taking each axis as if it were isotropic, and leaving out crossings that lie within 1 cm⁻¹ of a mode with strength along that axis:

| Axis | ε = −1 (cm⁻¹) | ε = −2 (cm⁻¹) |
| --- | --- | --- |
| x | 193, 316, 362, 417, 463, 498, 508, 592 | 193, 362, 417, 463, 508, 591 |
| y | 187, 362, 463, 522, 526, 590 | 187, 362, 463, 590 |
| z | 173, 192, 316, 361, 443, 490, 505, 525, 581 | 173, 316, 395, 442, 490 |

With a break of under 0.5 cm⁻¹ taken as none, the widest band in which ε is under −1 is 493.2–498.2 cm⁻¹ along x, 515.8–522.3 cm⁻¹ along y and 576.3–580.9 cm⁻¹ along z. Such a band can end within 1 cm⁻¹ of a mode, and so at a crossing that the table leaves out.

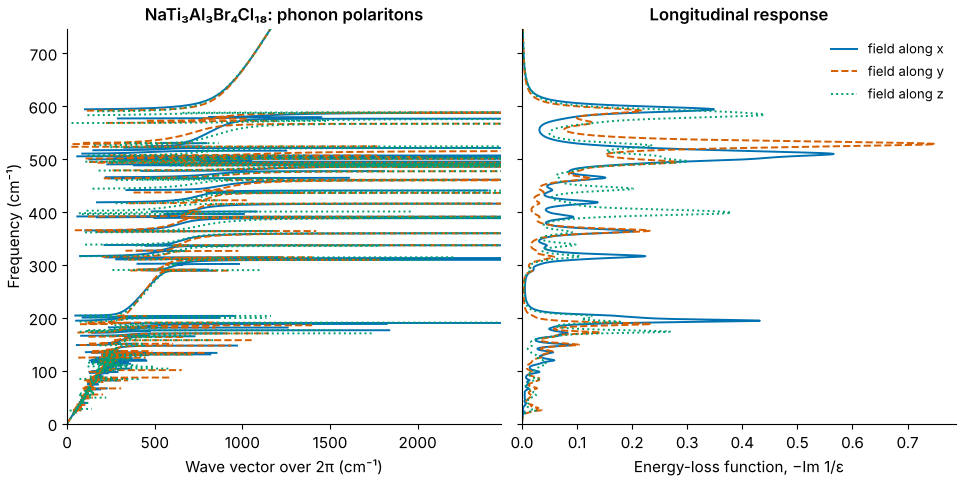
Left: the dispersion of light in ordering F1-1070 (P1), without damping, for a field along each Cartesian axis. No wave travels where a curve is missing. Right: the energy-loss function with the assumed widths, which peaks at the longitudinal frequencies.

The widest ranges over which it is hyperbolic without a break, on a grid with steps of 0.12 cm⁻¹, are 516–528, 589–597 and 364–371 cm⁻¹.

## Ordering F1-533 (P1)

It stands for 15% of the polymorph at 300 K. Its modes are its own, so what follows isn't averaged with other orderings.

The modes are from r²SCAN+rVV10, and the response to a field from r²SCAN, in our DFT code.

Light and a polar vibration of the same frequency mix into a phonon polariton. Its wave vector is k = 2πν√ε(ν), where ε(ν) is ε∞ plus each mode's S/(ν₀² − ν²). The strengths S follow from the Born charges and the modes, and are printed in the log of the infrared spectrum.

With ε∞ of 2.744, 2.712 and 2.708 along x, y and z, and without damping, these give the following. A dash marks a negative permittivity, at which no wave travels. Only the diagonal is used, which is approximate in a crystal of this low symmetry.

| cm⁻¹ | ε xx | ε yy | ε zz | k/2π along x, y, z's fields (cm⁻¹) |
| --- | --- | --- | --- | --- |
| 10.4 | 3.72 | 3.73 | 3.79 | 20 20 20 |
| 20.4 | 3.76 | 10.66 | 11.82 | 40 67 70 |
| 30.4 | 3.82 | 3.31 | 3.75 | 59 55 59 |
| 40.4 | 3.77 | 3.55 | 3.54 | 78 76 76 |
| 50.4 | 3.71 | 3.81 | 3.90 | 97 98 100 |
| 60.4 | 3.96 | 3.50 | 4.68 | 120 113 131 |
| 70.4 | 3.95 | 3.51 | 4.07 | 140 132 142 |
| 80.4 | 3.99 | 3.75 | 3.81 | 161 156 157 |
| 90.4 | 4.05 | 3.34 | 3.87 | 182 165 178 |
| 100.4 | 3.79 | 3.45 | 2.16 | 196 186 147 |
| 110.4 | 4.27 | 3.67 | 3.62 | 228 212 210 |
| 120.4 | 3.13 | 3.74 | 3.05 | 213 233 210 |
| 130.4 | 3.82 | 3.77 | 3.55 | 255 253 246 |
| 140.4 | 9.23 | 5.81 | 3.74 | 427 338 272 |
| 150.4 | 2.19 | 2.41 | 3.86 | 223 234 295 |
| 160.4 | 4.17 | 4.11 | 4.79 | 327 325 351 |
| 170.4 | 6.54 | 12.82 | 28.74 | 436 610 913 |
| 180.4 | 4.97 | 3.57 | 2.71 | 402 341 297 |
| 190.4 | -20.74 | -1.09 | -73.54 | – – – |
| 200.4 | -2.47 | 2.47 | -3.88 | – 315 – |
| 210.4 | 2.21 | 2.75 | 2.38 | 313 349 325 |
| 220.4 | 2.64 | 2.89 | 2.75 | 358 375 365 |
| 230.4 | 2.87 | 2.99 | 2.93 | 391 398 394 |
| 240.4 | 3.04 | 3.06 | 3.05 | 419 421 420 |
| 250.4 | 3.18 | 3.13 | 3.15 | 446 443 445 |
| 260.4 | 3.31 | 3.20 | 3.25 | 474 466 470 |
| 270.4 | 3.47 | 3.28 | 3.36 | 503 490 495 |
| 280.4 | 3.68 | 3.38 | 3.50 | 538 516 525 |
| 290.4 | 5.49 | 4.33 | 6.11 | 681 604 718 |
| 300.4 | 4.88 | 3.79 | 4.05 | 664 585 605 |
| 310.4 | 25.58 | 8.15 | 9.86 | 1570 886 975 |
| 320.4 | 2.22 | 3.45 | 3.34 | 477 595 585 |
| 330.4 | 2.96 | 3.33 | 4.06 | 568 603 666 |
| 340.4 | 2.98 | 3.68 | 2.15 | 588 653 499 |
| 350.4 | 4.00 | 4.39 | 3.59 | 701 734 664 |
| 360.4 | 14.88 | 16.09 | 8.14 | 1390 1446 1028 |
| 370.4 | 2.20 | 2.14 | 3.41 | 549 542 684 |
| 380.4 | 3.40 | 3.28 | 4.87 | 701 689 839 |
| 390.4 | 5.59 | 5.43 | 7.17 | 923 910 1046 |
| 400.4 | 0.71 | 1.43 | -1.23 | 338 479 – |
| 410.4 | 3.23 | 3.12 | 2.74 | 737 725 679 |
| 420.4 | 1.56 | 2.64 | 2.98 | 524 683 726 |
| 430.4 | 3.11 | 3.57 | 4.15 | 759 813 877 |
| 440.4 | 3.29 | 7.78 | 3.33 | 798 1228 803 |
| 450.4 | 3.06 | 2.59 | 4.77 | 788 724 984 |
| 460.4 | 3.54 | 3.41 | 0.30 | 866 850 252 |
| 470.4 | 4.18 | 3.87 | 4.12 | 962 925 955 |
| 480.4 | -31.74 | -0.87 | -12.76 | – – – |
| 490.4 | 12.07 | -2.89 | -0.43 | 1703 – – |
| 500.4 | 0.72 | -0.21 | -2.40 | 424 – – |
| 510.4 | 0.67 | 5.08 | 1.23 | 416 1151 565 |
| 520.4 | 1.67 | -4.11 | 4.37 | 672 – 1088 |
| 530.4 | 1.95 | 0.58 | 1.24 | 740 402 589 |
| 540.4 | 2.12 | 1.36 | 1.95 | 786 629 755 |
| 550.4 | 2.33 | 1.83 | 2.42 | 840 745 856 |
| 560.4 | 2.57 | 2.42 | 3.24 | 899 872 1009 |
| 570.4 | 2.97 | 1.46 | 3.01 | 983 690 990 |
| 580.4 | 3.88 | 2.50 | -2.49 | 1143 918 – |
| 590.4 | -2.78 | -0.04 | 0.74 | – – 509 |
| 600.4 | 1.20 | 1.62 | 1.45 | 657 765 723 |
| 610.4 | 1.71 | 1.88 | 1.71 | 797 837 798 |
| 620.4 | 1.92 | 2.01 | 1.86 | 860 880 847 |
| 630.4 | 2.05 | 2.09 | 1.97 | 902 912 884 |
| 640.4 | 2.13 | 2.16 | 2.04 | 935 941 916 |
| 650.4 | 2.19 | 2.21 | 2.11 | 963 966 944 |
| 660.4 | 2.24 | 2.25 | 2.16 | 989 990 970 |
| 670.4 | 2.28 | 2.28 | 2.20 | 1013 1013 994 |
| 680.4 | 2.32 | 2.31 | 2.23 | 1035 1034 1017 |
| 690.4 | 2.34 | 2.34 | 2.26 | 1057 1055 1039 |
| 700.4 | 2.37 | 2.36 | 2.29 | 1078 1076 1060 |
| 710.4 | 2.39 | 2.38 | 2.31 | 1098 1096 1081 |
| 720.4 | 2.41 | 2.40 | 2.34 | 1118 1115 1101 |
| 730.4 | 2.43 | 2.41 | 2.36 | 1138 1134 1121 |
| 740.4 | 2.44 | 2.43 | 2.37 | 1157 1154 1141 |

Where some of the whole tensor's principal values are negative and others positive the crystal is hyperbolic, and guides light on cones. These are the ranges over which the number of negative values stays the same, leaving out those narrower than 3 cm⁻¹:

| From (cm⁻¹) | To (cm⁻¹) | Signs |
| --- | --- | --- |
| 172 | 175 | one principal value negative |
| 192 | 196 | one principal value negative |
| 311 | 316 | one principal value negative |
| 365 | 371 | one principal value negative |
| 416 | 420 | one principal value negative |
| 442 | 445 | one principal value negative |
| 463 | 466 | one principal value negative |
| 499 | 503 | one principal value negative |
| 517 | 522 | one principal value negative |
| 577 | 585 | one principal value negative |
| 588 | 597 | one principal value negative |

A flat face binds a surface polariton near where ε rises through −1, and a small sphere resonates where it rises through −2. Taking each axis as if it were isotropic, and leaving out crossings that lie within 1 cm⁻¹ of a mode with strength along that axis:

| Axis | ε = −1 (cm⁻¹) | ε = −2 (cm⁻¹) |
| --- | --- | --- |
| x | 193, 314, 363, 418, 482, 495, 592 | 193, 313, 363, 417, 481, 591 |
| y | 186, 363, 444, 500, 524, 590 | 186, 363, 443, 589 |
| z | 174, 192, 400, 438, 460, 475, 501, 504, 525, 582 | 173, 459, 475, 501, 524 |

With a break of under 0.5 cm⁻¹ taken as none, the widest band in which ε is under −1 is 490.9–495.4 cm⁻¹ along x, 516.7–524.4 cm⁻¹ along y and 577.4–581.9 cm⁻¹ along z. Such a band can end within 1 cm⁻¹ of a mode, and so at a crossing that the table leaves out.

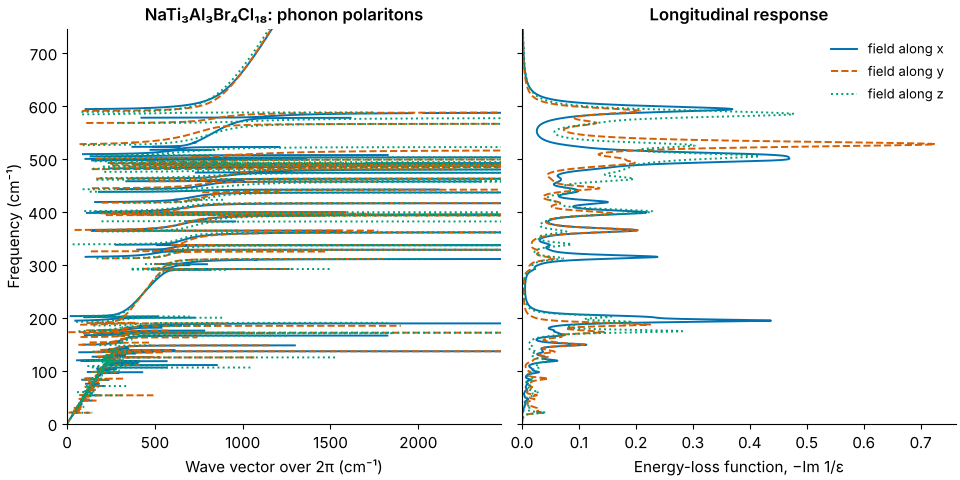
Left: the dispersion of light in ordering F1-533 (P1), without damping, for a field along each Cartesian axis. No wave travels where a curve is missing. Right: the energy-loss function with the assumed widths, which peaks at the longitudinal frequencies.

The widest ranges over which it is hyperbolic without a break, on a grid with steps of 0.12 cm⁻¹, are 517–528, 588–597 and 393–401 cm⁻¹.

## Ordering F1-216 (P1)

It stands for 15% of the polymorph at 300 K. Its modes are its own, so what follows isn't averaged with other orderings.

The modes are from r²SCAN+rVV10, and the response to a field from r²SCAN, in our DFT code.

Light and a polar vibration of the same frequency mix into a phonon polariton. Its wave vector is k = 2πν√ε(ν), where ε(ν) is ε∞ plus each mode's S/(ν₀² − ν²). The strengths S follow from the Born charges and the modes, and are printed in the log of the infrared spectrum.

With ε∞ of 2.760, 2.715 and 2.697 along x, y and z, and without damping, these give the following. A dash marks a negative permittivity, at which no wave travels. Only the diagonal is used, which is approximate in a crystal of this low symmetry.

| cm⁻¹ | ε xx | ε yy | ε zz | k/2π along x, y, z's fields (cm⁻¹) |
| --- | --- | --- | --- | --- |
| 10.4 | 3.74 | 3.74 | 3.76 | 20 20 20 |
| 20.4 | 3.76 | 2.46 | 2.54 | 40 32 32 |
| 30.4 | 3.83 | 3.92 | 3.67 | 59 60 58 |
| 40.4 | 2.85 | 3.51 | 3.48 | 68 76 75 |
| 50.4 | 3.79 | 3.70 | 3.88 | 98 97 99 |
| 60.4 | 3.79 | 3.55 | 3.67 | 118 114 116 |
| 70.4 | 3.72 | 3.15 | 3.34 | 136 125 129 |
| 80.4 | 4.12 | 3.57 | 3.85 | 163 152 158 |
| 90.4 | 3.84 | 3.22 | 3.51 | 177 162 169 |
| 100.4 | 3.79 | 3.46 | 2.92 | 196 187 172 |
| 110.4 | 4.49 | 3.71 | 3.55 | 234 213 208 |
| 120.4 | 3.01 | 3.76 | 1.39 | 209 234 142 |
| 130.4 | 3.43 | 3.56 | 2.79 | 242 246 218 |
| 140.4 | 4.37 | 3.29 | 3.59 | 294 255 266 |
| 150.4 | 2.80 | 3.29 | 3.99 | 252 273 300 |
| 160.4 | 4.13 | 4.03 | 4.77 | 326 322 350 |
| 170.4 | -15.94 | -38.18 | -104.46 | – – – |
| 180.4 | 4.58 | 3.62 | 2.68 | 386 343 295 |
| 190.4 | -40.88 | 1.88 | -2.11 | – 261 – |
| 200.4 | 3.86 | 2.56 | 5.05 | 394 320 450 |
| 210.4 | 2.02 | 2.74 | 2.19 | 299 349 311 |
| 220.4 | 2.62 | 2.90 | 2.71 | 357 375 363 |
| 230.4 | 2.88 | 2.99 | 2.90 | 391 399 392 |
| 240.4 | 3.05 | 3.07 | 3.03 | 420 421 418 |
| 250.4 | 3.19 | 3.14 | 3.13 | 447 444 443 |
| 260.4 | 3.33 | 3.21 | 3.22 | 475 466 467 |
| 270.4 | 3.48 | 3.29 | 3.32 | 504 490 493 |
| 280.4 | 3.68 | 3.39 | 3.44 | 538 516 520 |
| 290.4 | 4.54 | 3.77 | 3.96 | 619 564 578 |
| 300.4 | 4.29 | 3.37 | 3.55 | 622 551 566 |
| 310.4 | 9.68 | 4.89 | 5.34 | 966 687 717 |
| 320.4 | 2.10 | 3.14 | 3.23 | 464 567 576 |
| 330.4 | 2.68 | 3.54 | 3.96 | 541 622 658 |
| 340.4 | 2.90 | 3.82 | 1.93 | 580 665 473 |
| 350.4 | 4.00 | 4.62 | 3.64 | 701 753 668 |
| 360.4 | 21.86 | 28.87 | 13.02 | 1685 1937 1301 |
| 370.4 | 2.60 | 2.12 | 3.24 | 598 539 666 |
| 380.4 | 4.03 | 3.38 | 4.54 | 764 699 811 |
| 390.4 | -6.16 | 6.78 | 2.84 | – 1017 657 |
| 400.4 | 2.23 | 1.99 | -2.98 | 598 565 – |
| 410.4 | 3.67 | 2.95 | 2.87 | 786 705 696 |
| 420.4 | 1.81 | 2.73 | 2.91 | 565 695 718 |
| 430.4 | 3.67 | 3.39 | 4.21 | 824 792 883 |
| 440.4 | -11.14 | 2.98 | 1.69 | – 760 572 |
| 450.4 | 2.76 | 4.01 | 3.91 | 749 902 890 |
| 460.4 | 1.55 | 5.30 | 6.88 | 574 1060 1207 |
| 470.4 | 3.94 | 3.42 | 8.41 | 934 870 1364 |
| 480.4 | -3.73 | 4.18 | -4.68 | – 983 – |
| 490.4 | 4.31 | 2.11 | 0.49 | 1018 712 342 |
| 500.4 | 1.73 | -1.02 | 0.40 | 658 – 316 |
| 510.4 | 0.92 | 4.98 | 1.59 | 489 1139 645 |
| 520.4 | 1.81 | -4.38 | 4.53 | 700 – 1107 |
| 530.4 | 1.95 | -0.03 | 1.27 | 740 – 597 |
| 540.4 | 2.19 | 1.26 | 1.99 | 800 606 762 |
| 550.4 | 2.39 | 1.77 | 2.47 | 852 731 866 |
| 560.4 | 2.63 | 2.39 | 3.39 | 908 866 1033 |
| 570.4 | 3.05 | 1.97 | 3.77 | 996 800 1108 |
| 580.4 | 3.60 | 2.37 | -1.67 | 1101 893 – |
| 590.4 | -3.05 | -0.10 | 0.52 | – – 426 |
| 600.4 | 1.25 | 1.63 | 1.40 | 671 766 711 |
| 610.4 | 1.75 | 1.88 | 1.67 | 808 837 790 |
| 620.4 | 1.96 | 2.01 | 1.83 | 869 879 840 |
| 630.4 | 2.08 | 2.09 | 1.94 | 909 911 878 |
| 640.4 | 2.16 | 2.15 | 2.02 | 942 939 910 |
| 650.4 | 2.22 | 2.20 | 2.08 | 970 965 939 |
| 660.4 | 2.27 | 2.24 | 2.13 | 995 989 965 |
| 670.4 | 2.31 | 2.28 | 2.18 | 1019 1012 989 |
| 680.4 | 2.34 | 2.31 | 2.21 | 1041 1033 1012 |
| 690.4 | 2.37 | 2.33 | 2.24 | 1063 1054 1034 |
| 700.4 | 2.39 | 2.36 | 2.27 | 1084 1075 1056 |
| 710.4 | 2.42 | 2.38 | 2.30 | 1104 1095 1077 |
| 720.4 | 2.43 | 2.39 | 2.32 | 1124 1115 1097 |
| 730.4 | 2.45 | 2.41 | 2.34 | 1143 1134 1117 |
| 740.4 | 2.47 | 2.43 | 2.36 | 1163 1153 1137 |

Where some of the whole tensor's principal values are negative and others positive the crystal is hyperbolic, and guides light on cones. These are the ranges over which the number of negative values stays the same, leaving out those narrower than 3 cm⁻¹:

| From (cm⁻¹) | To (cm⁻¹) | Signs |
| --- | --- | --- |
| 171 | 175 | one principal value negative |
| 192 | 195 | one principal value negative |
| 313 | 318 | one principal value negative |
| 364 | 370 | one principal value negative |
| 440 | 444 | one principal value negative |
| 479 | 483 | one principal value negative |
| 496 | 499 | one principal value negative |
| 517 | 522 | one principal value negative |
| 579 | 584 | one principal value negative |
| 588 | 597 | one principal value negative |

A flat face binds a surface polariton near where ε rises through −1, and a small sphere resonates where it rises through −2. Taking each axis as if it were isotropic, and leaving out crossings that lie within 1 cm⁻¹ of a mode with strength along that axis:

| Axis | ε = −1 (cm⁻¹) | ε = −2 (cm⁻¹) |
| --- | --- | --- |
| x | 194, 316, 418, 442, 481, 507, 592 | 193, 315, 363, 391, 417, 441, 481, 494, 591 |
| y | 186, 463, 497, 525, 590 | 186, 496, 589 |
| z | 173, 362, 401, 438, 476, 481, 490, 497, 525, 581 | 173, 401, 438, 475, 481, 496, 524 |

With a break of under 0.5 cm⁻¹ taken as none, the widest band in which ε is under −1 is 588.0–591.9 cm⁻¹ along x, 516.6–524.9 cm⁻¹ along y and 492.0–496.9 cm⁻¹ along z. Such a band can end within 1 cm⁻¹ of a mode, and so at a crossing that the table leaves out.

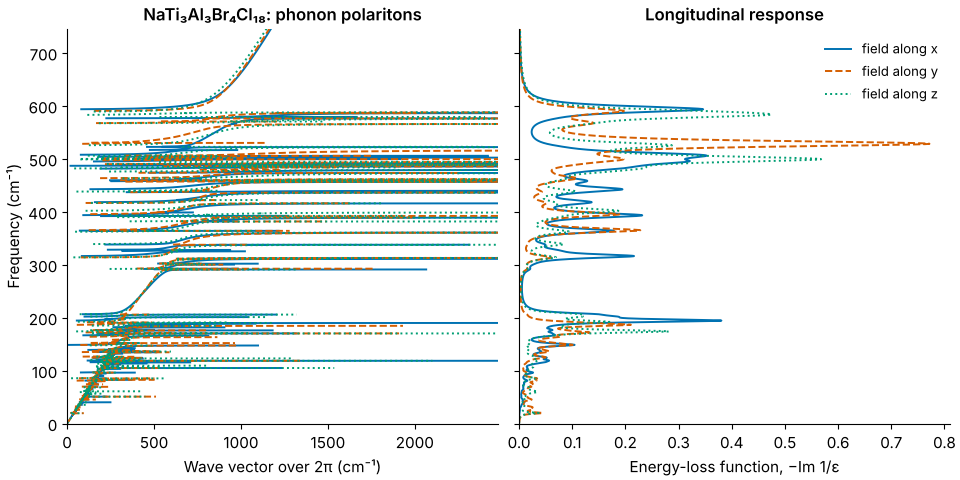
Left: the dispersion of light in ordering F1-216 (P1), without damping, for a field along each Cartesian axis. No wave travels where a curve is missing. Right: the energy-loss function with the assumed widths, which peaks at the longitudinal frequencies.

The widest ranges over which it is hyperbolic without a break, on a grid with steps of 0.12 cm⁻¹, are 517–528, 588–597 and 389–396 cm⁻¹.
